# The statistical mechanics of VBSO3

The nominal charges in VBSO3 are V +5, B +3, S -2 and O -2. This works out the orderings within each of its polymorphs, which polymorph is lowest at each temperature, and whether it would split into other compounds. These energies come from a learned interatomic potential, not from DFT, and are for static structures at zero pressure. Heights are in meV per atom above the lowest state that the search found. A structure is given by its space group, its conventional cell in Å and degrees, and one atom of each site, with its Wyckoff position and fractional coordinates. Wave vectors and meshes refer to the primitive cell that was calculated, which isn't always the one printed. An atom's neighbours are those within 1.2 times the distance of its nearest, with each distance scaled by the two atoms' covalent radii, and any within the sum of those radii.

## Exchanges

The energy in eV to exchange two atoms and relax, from the cheapest to the dearest exchange tried:
In S1, in a cell of 48 atoms: B with V, 1.93 to 3.08; O with S, 2.03 to 4.85.
In S2, in a cell of 48 atoms: B with V, 2.01 to 3.47; O with S, 2.36 to 3.55.
In S3, in a cell of 48 atoms: B with V, 1.91 to 3.35; O with S, 2.38 to 3.81.
In S4, in a cell of 48 atoms: B with V, 1.38 to 2.98; O with S, 2.20 to 4.12.
In S5, in a cell of 48 atoms: B with V, 1.99 to 3.47; O with S, 2.08 to 3.45.
In S6, in a cell of 48 atoms: B with V, 1.34 to 3.07; O with S, 2.39 to 4.28.
In S7, in a cell of 48 atoms: B with V, 1.79 to 3.47; O with S, 2.40 to 4.05.
In S8, in a cell of 48 atoms: B with V, 1.72 to 3.56; O with S, 2.23 to 3.71.
In S9, in a cell of 48 atoms: B with V, 1.68 to 3.66; O with S, 2.07 to 3.87.
In S10, in a cell of 48 atoms: B with V, 1.46 to 3.03; O with S, 2.15 to 4.10.
In S11, in a cell of 48 atoms: B with V, 1.50 to 2.76; O with S, 1.87 to 3.36.
In S12, in a cell of 48 atoms: B with V, 1.48 to 3.25; O with S, 2.49 to 3.45.

## Competing phases

156 phases of these elements were relaxed in the same potential. They are known or predicted structures, some with an element swapped. The lowest mixture of them with the composition VBSO3, by shares of the atoms, with formation energies in eV per atom:
0.8333 of VBO3 (R-3c), -2.6447
0.1667 of S (Fddd), 0.0000
The mixture's formation energy is -2.2039 and that of the lowest state of VBSO3 is -2.0590 eV per atom, so the crystal lies 145.0 meV/atom above the mixture at 0 K, without zero-point energy. At 0 K in this potential, VBSO3 is unstable against decomposition into VBO3 and S. A competing phase that the list lacks would raise that height.

Other phases, with the space group that each started in, its formation energy in eV per atom and its height in meV per atom above that mixture's plane, which isn't unique, as the mixture has fewer phases than elements:
VS4 (C2/c) -0.616, 0
B2O3 (Cmc21) -2.651, 0
S (P2/c) 0.002, +2
S (P21) 0.003, +3
S (P212121) 0.007, +7
B2O3 (P3121) -2.640, +11
V2S9 (C2/c) -0.549, +11
V3BO6 (Pnma) -2.589, +52
VS3 (P21/m) -0.717, +53
V5S8 (P312) -1.094, +90
V7S12 (C2/m) -1.042, +93
VS2 (P63/mmc) -0.930, +96
V3O5 (C2/c) -2.520, +99
V3O5 (P21/c) -2.520, +100
V3O5 (C2/c) -2.520, +100
VB4O7 (Cmcm) -2.558, +103
V4O7 (P-1) -2.504, +108
V3S5 (P1) -1.043, +112
V5O9 (P-1) -2.494, +112
V5O9 (P-1) -2.494, +113
V5S8 (C2/m) -1.070, +115
V2O3 (C2/c) -2.523, +115
VB2O4 (C2/c) -2.553, +115
V6O11 (P-1) -2.483, +120
V6O11 (P-1) -2.482, +122
V2O3 (Ia-3) -2.516, +122
V7O13 (P-1) -2.475, +126
V8O15 (P-1) -2.473, +127
V3S5 (P-1) -1.026, +129
V2S3 (P21/m) -1.102, +130
V9O17 (P-1) -2.468, +130
V9O17 (P-1) -2.467, +131
V5S8 (P-1) -1.044, +140
S8O (Pca21) -0.120, +141
VO2 (P21/c) -2.441, +148
V2S3 (R-3) -1.076, +155
V3S4 (C2/m) -1.164, +156
V2S3 (P-31c) -1.076, +156
VO2 (P42/mnm) -2.433, +156
V2BO4 (Pnma) -2.500, +164
VS2 (Cmcm) -0.859, +167
VS2 (C2) -0.857, +170
VS2 (P-1) -0.849, +178
V6O13 (P21/c) -2.398, +178
V6O11 (Cmcm) -2.424, +179
V6O13 (C2/m) -2.395, +181
V2S3O12 (P21/c) -1.833, +183
V3S4 (P63/m) -1.136, +184
V5O8 (C2/m) -2.443, +184
VSO5 (Pnma) -1.927, +187
VSO5 (P4/n) -1.922, +193
V6O13 (Fmmm) -2.383, +193
V2O3 (C2/m) -2.439, +199
V4O9 (Pnma) -2.368, +202
V3O7 (C2/c) -2.346, +219
V3O7 (I4/mmm) -2.333, +231
V3O7 (Pmmn) -2.328, +237
V3BO5 (Pbam) -2.437, +237
VBO4 (I-4) -2.357, +237
B2SO6 (Ibam) -2.012, +242
VSO4 (Cmcm) -1.833, +243
VBO4 (P21/c) -2.352, +243
VSO4 (Pnma) -1.824, +252
VSO4 (P21/c) -1.823, +253
VBO4 (P-1) -2.341, +253
V2O5 (Pmmn) -2.286, +268
V2O5 (P21/m) -2.279, +276
V5S6 (P-31c) -1.121, +279
B2S2O9 (C2) -1.818, +284
V3O4 (Fd-3m) -2.373, +286
V3O4 (Pbcm) -2.367, +292
V5O12 (P1) -2.262, +298
V3B2O6 (Pnnm) -2.379, +305
V2S2O11 (P21/c) -1.819, +310
V2O5 (Pnma) -2.242, +312
V7S8 (C2/m) -1.119, +318
V5O12 (P21/c) -2.242, +318
V5O12 (C2) -2.238, +322
V7S8 (P-3m1) -1.102, +335
V5O12 (C2) -2.209, +352
VS2O8 (Pbca) -1.627, +358
VS2O8 (R3) -1.596, +388
VS2O8 (R3) -1.595, +389
SO2 (Aea2) -1.134, +428
SO2 (P212121) -1.128, +434
V2S3O14 (P42/mnm) -1.610, +442
VS (Pnma) -1.070, +470
VS (P63/mmc) -1.052, +488
VS (P63/mmc) -1.048, +491
S4O9 (R-3) -1.109, +514
VO3 (C2/m) -1.978, +550
S2O5 (P21) -1.123, +552
S2O5 (P21/c) -1.122, +552
BS2 (P21/c) -0.484, +553
BS2 (P21/c) -0.472, +565
SO3 (P21/c) -1.173, +585
VO (Pm-3m) -2.126, +586
SO3 (P-421c) -1.170, +588
SO3 (Pna21) -1.167, +591
VS (Fm-3m) -0.942, +598
V9S8 (P1) -1.016, +614
V5S4 (I4/m) -1.019, +692
B2S3 (P21/c) -0.513, +732
BS (C2/m) -0.533, +1024
BS (C2/m) -0.528, +1028
SO5 (P21/c) -0.735, +1219
V21S8 (I4/m) -0.650, +1580
V3S (P42/nbc) -0.615, +1695
V3S (P42/n) -0.615, +1695
V3S (I-42m) -0.609, +1700
B7S3 (C2/m) -0.377, +1801
V5B2S (I4/mcm) -0.786, +1916
B6O (R-3m) -0.770, +2232
VB (Cmcm) -0.831, +2265
VB (I41/amd) -0.824, +2272
VB (Pnma) -0.822, +2274
V5B6 (Cmmm) -0.815, +2283
V3B4 (Immm) -0.803, +2295
V6S (C2/c) -0.332, +2307
V6S (P-1) -0.329, +2310
V2B3 (Cmcm) -0.781, +2318
O2 (C2/m) 0.000, +2344
O2 (P41212) 0.000, +2344
B36O5 (P-1) -0.641, +2378
VB2 (P6/mmm) -0.721, +2380
B6S (R-3m) -0.284, +2384
V3B2 (P4/mbm) -0.706, +2387
B84O11 (P1) -0.605, +2419
B8O (Cm) -0.577, +2450
B8O (P21/m) -0.577, +2450
B8O (Pm) -0.577, +2451
V8O (P42/mnm) -0.535, +2462
V5B3 (I4/mcm) -0.609, +2483
V2B (I4/mcm) -0.531, +2560
V2B (Fddd) -0.525, +2566
VB3 (C2/m) -0.483, +2621
B13S (R3m) -0.118, +2772
B12S (R3m) 0.002, +2875
V (Im-3m) 0.000, +3079
B (R-3m) 0.000, +3112
B (Pnnm) 0.027, +3139
B (R-3m) 0.051, +3163
B (P42/nnm) 0.135, +3248
V (Fm-3m) 0.234, +3314
V (P63/mmc) 0.262, +3342

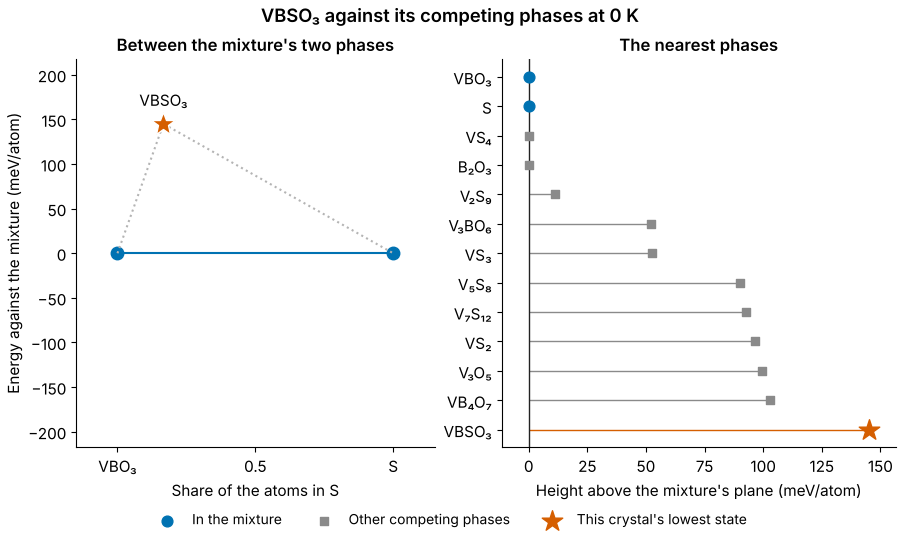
At 0 K the lowest state of VBSO3 lies 145.0 meV/atom above the lowest mixture of the competing phases that were tried, which by shares of the atoms is 83% VBO3 and 17% S. On the right, the lowest form of each nearby phase is set against a plane through the mixture's energies. With fewer phases than elements that plane isn't unique, so the other phases' heights depend on its choice.

## The polymorphs against temperature

A polymorph is one ordered structure, or one framework with all its orderings, and states of nearly the same structure count as one. Its free energy is its static energy, with the free energy of its own orderings if it has any, plus harmonic vibrations, which for a framework are interpolated between those of up to three orderings. The symmetry copies of a framework's lowest ordering don't count as entropy in it. Polymorphs don't mix: at each temperature the crystal takes the one of lowest free energy. The harmonic estimate flatters floppy frameworks, above all when hot, and knows nothing of melting. Orderings are worked out for only a few frameworks at most, so any other polymorph has no entropy of mixing, and its free energy is an upper bound.

The polymorphs in order of free energy at 300 K, with the space group (at a tolerance of its own, so it can differ from the other tables') and the volume in Å³/atom of the lowest state, and the energy in meV per atom above the products: static, and then the free energy at 100, 300, 600 and 900 K:
S2, P-1, 12.19: +145.0; +143.1, +141.1, +138.3, +144.5 (its lowest state is S1)
S7, P-1, 12.21: +151.5; +149.3, +147.5, +145.1, +151.6
S14, P1, 13.72: +155.5; +152.3, +148.5, +143.1, +146.7
S9, P1, 12.36: +153.9; +152.0, +149.9, +147.2, +153.5
S12, P1, 12.33: +154.6; +152.6, +150.4, +147.3, +153.3
S11, P1, 12.31: +154.2; +152.4, +150.8, +148.6, +155.4
S13, P1, 12.35: +154.8; +152.8, +151.0, +148.4, +154.9
S18, P-1, 12.35: +156.0; +154.0, +151.5, +148.1, +153.7 (its lowest state is S16)
S19, P1, 12.29: +156.5; +154.3, +152.2, +149.1, +155.1
S15, P-1, 12.27: +155.8; +154.1, +152.5, +150.4, +157.4
S26, P1, 12.28: +158.5; +156.3, +154.3, +151.4, +157.5
S40, P-1, 13.66: +161.5; +158.8, +154.8, +149.3, +152.9
S24, P1, 12.30: +157.8; +156.2, +155.0, +153.7, +161.3
S38, P1, 13.64: +161.4; +158.9, +155.1, +149.7, +153.3
S52, P-1, 14.02: +163.3; +160.2, +155.2, +147.9, +149.7 (soft modes, so its free energy is rough)
S57, P-1, 13.99: +163.7; +160.2, +155.3, +148.1, +149.9 (soft modes, so its free energy is rough)
S53, P1, 13.68: +163.2; +160.2, +155.9, +149.7, +152.5 (its lowest state is S51)
S65, P-1, 14.11: +164.8; +161.4, +156.4, +149.0, +150.7 (soft modes, so its free energy is rough)
S35, P43, 10.82: +160.4; +160.2, +162.4, +167.8, +182.2

Would VBSO3 split into other compounds? At each temperature in K, its lowest polymorph, that polymorph's free energy in meV per atom above the products', so that it splits where this is positive, and the reaction:
0 (static): S1, +145.0; VBSO3 → VBO3 + S
100: S2, +143.1; VBSO3 → VBO3 + S
200: S2, +142.3; VBSO3 → VBO3 + S
300: S2, +141.1; VBSO3 → VBO3 + S
450: S2, +139.1; VBSO3 → VBO3 + S
600: S2, +138.3; 8 VBSO3 → 8 VBO3 + S8 (gas)
750: S2, +141.5; 8 VBSO3 → 8 VBO3 + S8 (gas)
900: S2, +144.5; 8 VBSO3 → 8 VBO3 + S8 (gas)

In this potential, at 100, 200, 300 and 450 K VBSO3 is unstable, and would split into S and VBO3; at 600, 750 and 900 K it is unstable, and would split into VBO3 and S8 gas. The products are the lowest mixture of the competing phases at each temperature, as ordered harmonic solids or ideal gases at 1 bar. There are no liquids, so a temperature at which a gas appears is rough. They form no solid solutions, which flatters a hot crystal. Nothing here says how fast it would split.

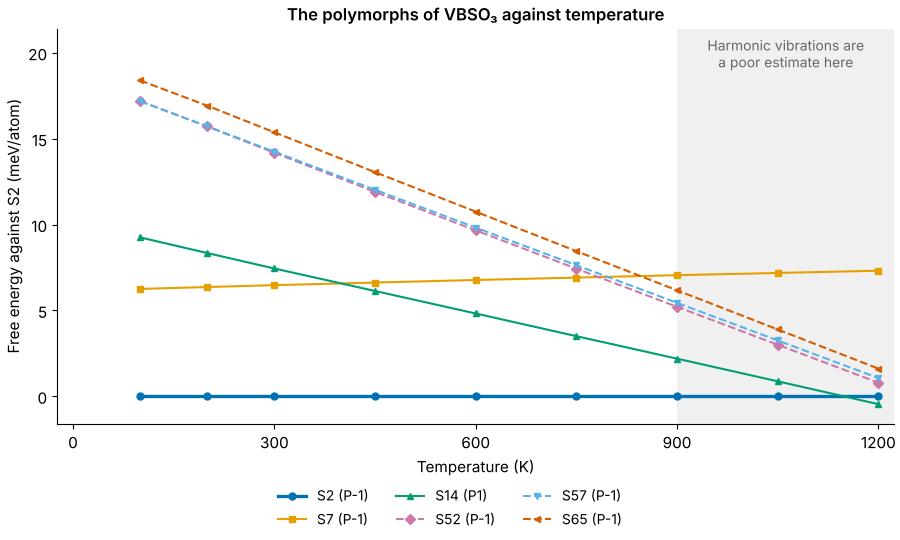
The free energies of the 6 polymorphs that come nearest to the lowest at some temperature up to 900 K, each with harmonic vibrations and any orderings of its own. The lowest is S2 from 100 to 900 K. The next is S7 at 300 K, 6.5 meV/atom higher, and S14 at 900 K, 2.2 meV/atom higher. Dashed lines are rough: S52, S57 and S65 owe much to soft modes, where the harmonic estimate is poor.

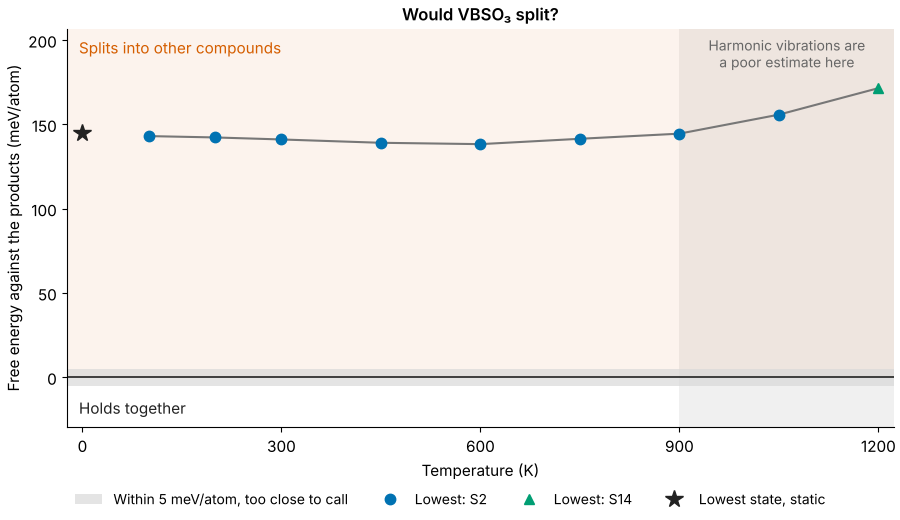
The free energy of the lowest polymorph against the lowest products at each temperature, in the learned potential with harmonic vibrations on both sides. It lies at +141.1 meV/atom at 300 K and +144.5 at 900 K. The products are S and VBO3 at 300 K, and VBO3 and S8 gas at 900 K. By 1200 K they are VBO3 and S2 gas. They form no solid solutions, and nothing is allowed to melt.
